# The gap against temperature: SrLi2ThO4, polymorph F1

The nominal charges in SrLi2ThO4 are Sr +2, Li +1, Th +4 and O -2.

## The gap against temperature of SrLi2ThO4 in polymorph F1

Structure: F1-1 (P-1), 16 atoms; these results are for that ordering alone

Atoms move even at 0 K, and that moves the band edges. The shift is found here by freezing the motion. In a supercell every phonon is given its root mean square amplitude at a temperature, with a random sign, and DFT gives the levels of that one arrangement. Each pattern of signs is calculated forward and reversed, which cancels every term that is odd in the displacements, and several patterns show how much is left of the cross terms between modes. The same signs serve at every temperature. Freezing the atoms is sound between levels that lie far more than a phonon's energy apart, and is rough for closer ones.

The levels are from VASP with r²SCAN+rVV10 at a cutoff of 500 eV. The density is summed at the one wave vector (¼, ¼, ¼) of the supercell, which can split degenerate levels a little, and the wave vectors of the band edges are added with no weight. The weighted point alone sets the Fermi level, so the occupations that VASP prints at the others mean nothing, and the edges are found by counting bands. Only differences from the same supercell at rest are used. A single edge's shift is measured from the cell's mean electrostatic potential, and only the gap's is free of that reference.

### The supercells and their phonons

A displaced supercell samples only the phonons whose waves fit it, so it should be wide in every direction. Among the multiples of the cell of its size, the roundest was taken, and a smaller one to show how much the size matters.

| Supercell | Atoms | Rows, in the cell's vectors | Lengths (Å) | Volume (Å³) |
| --- | --- | --- | --- | --- |
| Main | 96 | −1 1 1; −1 1 −1; −1 −2 0 | 10.76, 11.16, 11.94 | 1235 |
| Small | 48 | −1 0 1; 0 1 −1; −1 −1 −1 | 8.52, 8.79, 9.37 | 617 |

The phonons come from PET-MAD, a potential learned from r²SCAN, which is the one meant here unless another is named, by displacements of 0.02 Å at DFT's lattice. Its atoms were first relaxed, and moved by at most 0.023 Å. The modes are then laid on DFT's own positions. All of that took 36 s of wall time on 16 virtual x86-64 CPUs (AMD EPYC), loading included. The main supercell has 285 modes besides the translations, all real. Their frequencies in THz are:

```
1.88 1.88 2.09 2.09 2.23 2.43 2.43 2.46 2.48 2.48 2.57 2.57 2.61 2.61 2.64 2.78
2.78 2.96 2.98 2.98 3.04 3.04 3.22 3.23 3.24 3.24 3.27 3.28 3.34 3.47 3.47 3.70
3.72 3.72 3.81 3.81 3.94 3.95 3.95 3.96 3.98 4.06 4.06 4.07 4.07 4.09 4.22 4.30
4.30 4.43 4.43 4.49 4.49 4.63 4.63 4.71 4.73 4.96 4.96 4.97 4.97 4.98 4.98 5.08
5.19 5.21 5.26 5.27 5.27 6.32 6.35 6.35 6.54 6.54 6.61 6.63 6.75 6.75 6.78 7.07
7.15 7.15 7.16 7.16 7.29 7.29 7.32 7.54 7.55 7.55 7.60 7.61 7.61 7.71 7.71 7.71
7.72 7.72 7.82 7.87 7.87 7.94 7.96 8.02 8.02 8.14 8.14 8.21 8.21 8.22 8.22 8.22
8.37 8.37 8.42 8.42 8.48 8.48 8.54 8.55 8.59 8.64 8.64 8.89 8.89 8.90 9.06 9.08
9.08 9.15 9.15 9.25 9.25 9.25 9.26 9.37 9.37 9.45 9.50 9.50 9.52 9.54 9.54 9.62
9.62 9.66 9.66 9.71 9.71 9.72 9.72 9.74 9.79 9.79 9.89 9.92 9.99 10.02 10.02 10.07
10.14 10.26 10.26 10.34 10.34 10.37 10.44 10.44 10.53 10.53 10.53 10.53 10.56 10.65 10.80 10.80
10.90 10.91 10.91 11.02 11.02 11.09 11.10 11.10 11.28 11.28 11.36 11.43 11.43 11.47 11.51 11.60
11.65 11.65 11.65 11.65 11.69 11.82 11.82 11.82 11.82 11.98 12.06 12.06 12.10 12.17 12.17 12.21
12.21 12.36 12.41 12.41 12.47 12.59 12.59 12.61 12.84 12.87 12.89 12.91 12.91 12.95 13.02 13.02
13.06 13.06 13.21 13.21 13.23 13.37 13.75 13.75 14.02 14.02 14.11 14.11 14.12 14.20 14.20 14.29
14.44 14.49 14.65 14.65 14.72 14.72 14.98 14.99 14.99 15.02 15.18 15.18 15.20 15.20 15.31 15.40
15.40 15.46 15.60 15.60 15.79 15.80 15.98 15.98 16.31 16.37 16.39 16.39 16.75 16.75 16.97 16.97
16.99 17.38 17.82 17.92 18.05 18.05 18.18 18.18 18.52 18.52 18.52 18.72 18.72
```

A mode of angular frequency ω has the mean square amplitude σ² = (ħ/2ω) coth(ħω/2kT), in coordinates weighted by the square root of the mass. Summed over the modes, that gives each element's root mean square displacement along one axis, in pm:

| T (K) | Li | O | Sr | Th |
| --- | --- | --- | --- | --- |
| 0 | 8.0 | 5.8 | 3.8 | 2.5 |
| 75 | 8.1 | 5.9 | 4.2 | 2.9 |
| 150 | 8.5 | 6.3 | 5.3 | 3.8 |
| 300 | 10.0 | 7.7 | 7.2 | 5.2 |
| 600 | 13.2 | 10.3 | 10.1 | 7.3 |

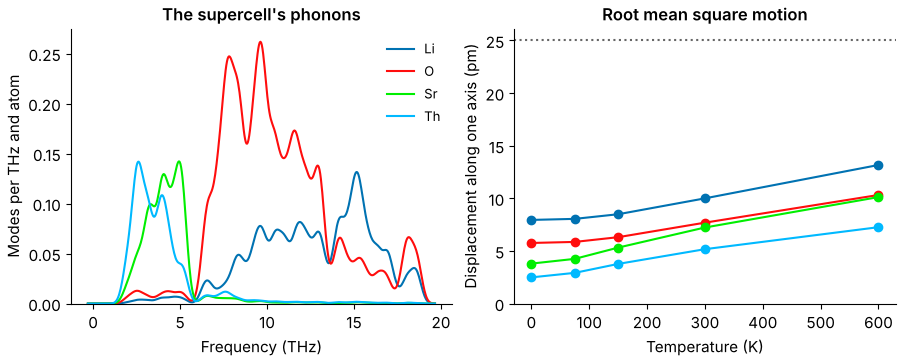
The phonons from which the supercell of 96 atoms is displaced, divided among the elements by their shares of each mode's kinetic energy (left), and each element's harmonic motion (right). Temperatures at which any element passes the dotted line aren't used.

Harmonic motion is taken as a guide only up to 25 pm, and the supercells are displaced as at 0, 300 and 600 K.

### The main supercell, of 96 atoms

At rest its 624 electrons fill 312 bands. VASP's settings, its cycles and its levels round the gap were:

```
ENCUT = 500
EDIFF = 2.88e-05
NBANDS = 399
ISMEAR = 0
SIGMA = 0.02
METAGGA = R2SCAN
LUSE_VDW = True
BPARAM = 11.95
CPARAM = 0.0093
ISYM = -1
```

```
       N       E                     dE             d eps       ncg     rms          rms(c)
DAV:   1    -0.178355249833E+04   -0.17836E+04   -0.25882E+01  2130   0.139E+01    0.367E+01
DAV:   2    -0.178322759972E+04    0.32490E+00   -0.25753E+00  2475   0.467E+00    0.190E+01
DAV:   3    -0.178319035982E+04    0.37240E-01   -0.80030E-01  2460   0.173E+00    0.419E+00
DAV:   4    -0.178317707630E+04    0.13284E-01   -0.12500E-01  2655   0.812E-01    0.380E+00
DAV:   5    -0.178317685971E+04    0.21659E-03   -0.11432E-02  2970   0.319E-01    0.241E+00
DAV:   6    -0.178316934145E+04    0.75183E-02   -0.39433E-02  2475   0.451E-01    0.499E-01
DAV:   7    -0.178316967932E+04   -0.33787E-03   -0.52862E-03  2520   0.136E-01    0.534E-01
DAV:   8    -0.178316958803E+04    0.91290E-04   -0.47403E-04  2745   0.667E-02    0.156E-01
DAV:   9    -0.178316955915E+04    0.28888E-04   -0.11154E-03  2475   0.816E-02    0.413E-01
DAV:  10    -0.178316948376E+04    0.75384E-04   -0.49711E-04  2520   0.611E-02    0.129E-01
DAV:  11    -0.178316948240E+04    0.13608E-05   -0.67057E-05  1635   0.206E-02    0.101E-02
DAV:  12    -0.178316948318E+04   -0.77457E-06   -0.17286E-05  1200   0.909E-03
   1 F= -.17831695E+04 E0= -.17831695E+04  d E =-.577080E-32
```

```
 k-point     2 :       0.0000    0.0000    0.0000
  band No.  band energies     occupation
    307       3.2321      2.00000
    308       3.2321      2.00000
    309       3.3169      2.00000
    310       3.4251      2.00000
    311       3.4252      2.00000
    312       3.5580      2.00000
    313       8.1099      0.00000
    314       8.4722      0.00000
    315       8.4724      0.00000
    316       8.5577      0.00000
    317       8.5702      0.00000
    318       8.5704      0.00000
```

In the supercell's zone the valence edge lies at Γ, and the conduction edge at Γ. The gap at rest is 8.1099 − 3.5580 = 4.5519 eV, the energy is −1783.1695 eV, and the root mean square force 0.014 eV/Å.

Vibrations mix levels that are closer than a phonon's energy, which here reaches 77 meV. So each edge is followed as the mean of a group of levels, cut off at the widest spacing that starts within 77 meV of the edge and ends beyond 35 meV. That is one level for the valence edge, at 3.5580 eV, and one level for the conduction edge, at 8.1099 eV. Their separation at rest is 4.5519 eV, and its change is taken as the gap's shift.

#### Main supercell at 0 K

Pattern 1, forward: 12 cycles, energy −1780.2019 eV, root mean square force 0.457 eV/Å.

```
 k-point     2 :       0.0000    0.0000    0.0000
  band No.  band energies     occupation
    307       3.2687      2.00000
    308       3.2910      2.00000
    309       3.3779      2.00000
    310       3.3955      2.00000
    311       3.4732      2.00000
    312       3.5820      2.00000
    313       7.9937      0.00000
    314       8.2724      0.00000
    315       8.3699      0.00000
    316       8.4070      0.00000
    317       8.4512      0.00000
    318       8.5753      0.00000
```

Pattern 1, reversed: 12 cycles, energy −1780.2180 eV, root mean square force 0.472 eV/Å.

```
 k-point     2 :       0.0000    0.0000    0.0000
  band No.  band energies     occupation
    307       3.3151      2.00000
    308       3.3305      2.00000
    309       3.4167      2.00000
    310       3.4677      2.00000
    311       3.4801      2.00000
    312       3.6836      2.00000
    313       8.0494      0.00000
    314       8.2385      0.00000
    315       8.3737      0.00000
    316       8.4441      0.00000
    317       8.4833      0.00000
    318       8.5269      0.00000
```

Pattern 2, forward: 12 cycles, energy −1780.3050 eV, root mean square force 0.454 eV/Å.

```
 k-point     2 :       0.0000    0.0000    0.0000
  band No.  band energies     occupation
    307       3.3251      2.00000
    308       3.3751      2.00000
    309       3.4311      2.00000
    310       3.4522      2.00000
    311       3.5108      2.00000
    312       3.5842      2.00000
    313       7.9795      0.00000
    314       8.2565      0.00000
    315       8.2939      0.00000
    316       8.3984      0.00000
    317       8.5165      0.00000
    318       8.5728      0.00000
```

Pattern 2, reversed: 12 cycles, energy −1780.0174 eV, root mean square force 0.511 eV/Å.

```
 k-point     2 :       0.0000    0.0000    0.0000
  band No.  band energies     occupation
    307       3.3407      2.00000
    308       3.3742      2.00000
    309       3.4282      2.00000
    310       3.4990      2.00000
    311       3.5532      2.00000
    312       3.6451      2.00000
    313       8.0059      0.00000
    314       8.2767      0.00000
    315       8.3280      0.00000
    316       8.3535      0.00000
    317       8.4706      0.00000
    318       8.5146      0.00000
```

Pattern 3, forward: 12 cycles, energy −1780.1515 eV, root mean square force 0.505 eV/Å.

```
 k-point     2 :       0.0000    0.0000    0.0000
  band No.  band energies     occupation
    307       3.3417      2.00000
    308       3.3761      2.00000
    309       3.4187      2.00000
    310       3.4514      2.00000
    311       3.4679      2.00000
    312       3.7073      1.96946
    313       8.0017      0.00000
    314       8.2328      0.00000
    315       8.3491      0.00000
    316       8.4418      0.00000
    317       8.5136      0.00000
    318       8.5826      0.00000
```

Pattern 3, reversed: 12 cycles, energy −1780.1849 eV, root mean square force 0.488 eV/Å.

```
 k-point     2 :       0.0000    0.0000    0.0000
  band No.  band energies     occupation
    307       3.3203      2.00000
    308       3.3838      2.00000
    309       3.4045      2.00000
    310       3.4425      2.00000
    311       3.5896      2.00000
    312       3.7371      2.00000
    313       7.9590      0.00000
    314       8.2274      0.00000
    315       8.3355      0.00000
    316       8.3835      0.00000
    317       8.4238      0.00000
    318       8.4527      0.00000
```

| Pattern | Separation, forward (eV) | Reversed (eV) | Their mean (eV) | Less that at rest (meV) | Valence edge's shift (meV) | Conduction edge's shift (meV) |
| --- | --- | --- | --- | --- | --- | --- |
| 1 | 4.4117 | 4.3658 | 4.3887 | −163.1 | +74.8 | −88.4 |
| 2 | 4.3953 | 4.3608 | 4.3780 | −173.8 | +56.7 | −117.2 |
| 3 | 4.2944 | 4.2219 | 4.2581 | −293.8 | +164.2 | −129.6 |

The mean shift of the gap is −210.2 meV, with a standard error of 41.9 meV over the 3 patterns.

#### Main supercell at 300 K

Pattern 1, forward: 12 cycles, energy −1778.3782 eV, root mean square force 0.558 eV/Å.

```
 k-point     2 :       0.0000    0.0000    0.0000
  band No.  band energies     occupation
    307       3.3023      2.00000
    308       3.3140      2.00000
    309       3.3798      2.00000
    310       3.4185      2.00000
    311       3.4736      2.00000
    312       3.5795      2.00000
    313       7.9225      0.00000
    314       8.2245      0.00000
    315       8.3282      0.00000
    316       8.3758      0.00000
    317       8.4449      0.00000
    318       8.5376      0.00000
```

Pattern 1, reversed: 12 cycles, energy −1778.4431 eV, root mean square force 0.587 eV/Å.

```
 k-point     2 :       0.0000    0.0000    0.0000
  band No.  band energies     occupation
    307       3.3368      2.00000
    308       3.3792      2.00000
    309       3.4435      2.00000
    310       3.4749      2.00000
    311       3.5010      2.00000
    312       3.7233      2.00000
    313       8.0237      0.00000
    314       8.1758      0.00000
    315       8.3389      0.00000
    316       8.3995      0.00000
    317       8.4683      0.00000
    318       8.4945      0.00000
```

Pattern 2, forward: 12 cycles, energy −1778.5554 eV, root mean square force 0.557 eV/Å.

```
 k-point     2 :       0.0000    0.0000    0.0000
  band No.  band energies     occupation
    307       3.3642      2.00000
    308       3.4218      2.00000
    309       3.4531      2.00000
    310       3.4787      2.00000
    311       3.5295      2.00000
    312       3.5924      2.00000
    313       7.9245      0.00000
    314       8.1954      0.00000
    315       8.2458      0.00000
    316       8.3588      0.00000
    317       8.5076      0.00000
    318       8.5260      0.00000
```

Pattern 2, reversed: 12 cycles, energy −1778.0959 eV, root mean square force 0.647 eV/Å.

```
 k-point     2 :       0.0000    0.0000    0.0000
  band No.  band energies     occupation
    307       3.3774      2.00000
    308       3.4097      2.00000
    309       3.4549      2.00000
    310       3.5469      2.00000
    311       3.5926      2.00000
    312       3.6705      1.99999
    313       7.9634      0.00000
    314       8.2170      0.00000
    315       8.2995      0.00000
    316       8.3074      0.00000
    317       8.4379      0.00000
    318       8.4724      0.00000
```

Pattern 3, forward: 12 cycles, energy −1778.2852 eV, root mean square force 0.633 eV/Å.

```
 k-point     2 :       0.0000    0.0000    0.0000
  band No.  band energies     occupation
    307       3.3739      2.00000
    308       3.4148      2.00000
    309       3.4353      2.00000
    310       3.4594      2.00000
    311       3.5132      2.00000
    312       3.7384      1.97859
    313       7.9265      0.00000
    314       8.1466      0.00000
    315       8.3387      0.00000
    316       8.4223      0.00000
    317       8.5061      0.00000
    318       8.5690      0.00000
```

Pattern 3, reversed: 12 cycles, energy −1778.3827 eV, root mean square force 0.598 eV/Å.

```
 k-point     2 :       0.0000    0.0000    0.0000
  band No.  band energies     occupation
    307       3.3595      2.00000
    308       3.4403      2.00000
    309       3.4625      2.00000
    310       3.4935      2.00000
    311       3.6170      2.00000
    312       3.8059      2.00000
    313       7.9023      0.00000
    314       8.1849      0.00000
    315       8.2796      0.00000
    316       8.3465      0.00000
    317       8.3979      0.00000
    318       8.4270      0.00000
```

| Pattern | Separation, forward (eV) | Reversed (eV) | Their mean (eV) | Less that at rest (meV) | Valence edge's shift (meV) | Conduction edge's shift (meV) |
| --- | --- | --- | --- | --- | --- | --- |
| 1 | 4.3430 | 4.3004 | 4.3217 | −230.2 | +93.4 | −136.8 |
| 2 | 4.3321 | 4.2929 | 4.3125 | −239.4 | +73.5 | −165.9 |
| 3 | 4.1881 | 4.0964 | 4.1423 | −409.6 | +214.2 | −195.5 |

The mean shift of the gap is −293.1 meV, with a standard error of 58.3 meV over the 3 patterns.

#### Main supercell at 600 K

Pattern 1, forward: 12 cycles, energy −1774.6754 eV, root mean square force 0.755 eV/Å.

```
 k-point     2 :       0.0000    0.0000    0.0000
  band No.  band energies     occupation
    307       3.3570      2.00000
    308       3.3715      2.00000
    309       3.4216      2.00000
    310       3.4818      2.00000
    311       3.5056      2.00000
    312       3.6056      2.00000
    313       7.8005      0.00000
    314       8.1368      0.00000
    315       8.2411      0.00000
    316       8.3068      0.00000
    317       8.3993      0.00000
    318       8.4454      0.00000
```

Pattern 1, reversed: 12 cycles, energy −1774.8516 eV, root mean square force 0.814 eV/Å.

```
 k-point     2 :       0.0000    0.0000    0.0000
  band No.  band energies     occupation
    307       3.4018      2.00000
    308       3.4636      2.00000
    309       3.4836      2.00000
    310       3.5203      2.00000
    311       3.5499      2.00000
    312       3.7982      1.98217
    313       7.9567      0.00000
    314       8.0675      0.00000
    315       8.2680      0.00000
    316       8.3190      0.00000
    317       8.4175      0.00000
    318       8.4204      0.00000
```

Pattern 2, forward: 12 cycles, energy −1775.0839 eV, root mean square force 0.740 eV/Å.

```
 k-point     2 :       0.0000    0.0000    0.0000
  band No.  band energies     occupation
    307       3.4354      2.00000
    308       3.4984      2.00000
    309       3.5012      2.00000
    310       3.5667      2.00000
    311       3.5923      2.00000
    312       3.6481      2.00000
    313       7.8122      0.00000
    314       8.0769      0.00000
    315       8.1394      0.00000
    316       8.2701      0.00000
    317       8.4318      0.00000
    318       8.4570      0.00000
```

Pattern 2, reversed: 12 cycles, energy −1774.0414 eV, root mean square force 0.929 eV/Å.

```
 k-point     2 :       0.0000    0.0000    0.0000
  band No.  band energies     occupation
    307       3.4806      2.00000
    308       3.4827      2.00000
    309       3.5202      2.00000
    310       3.6591      2.00000
    311       3.6684      2.00000
    312       3.7294      2.00000
    313       7.8684      0.00000
    314       8.1077      0.00000
    315       8.2125      0.00000
    316       8.2360      0.00000
    317       8.3444      0.00000
    318       8.3981      0.00000
```

Pattern 3, forward: 12 cycles, energy −1774.4932 eV, root mean square force 0.874 eV/Å.

```
 k-point     2 :       0.0000    0.0000    0.0000
  band No.  band energies     occupation
    307       3.4630      2.00000
    308       3.4816      2.00000
    309       3.5229      2.00000
    310       3.5610      2.00000
    311       3.6557      2.00000
    312       3.8531      2.00000
    313       7.7769      0.00000
    314       8.0284      0.00000
    315       8.2871      0.00000
    316       8.3582      0.00000
    317       8.4625      0.00000
    318       8.5325      0.00000
```

Pattern 3, reversed: 12 cycles, energy −1774.7452 eV, root mean square force 0.802 eV/Å.

```
 k-point     2 :       0.0000    0.0000    0.0000
  band No.  band energies     occupation
    307       3.4361      2.00000
    308       3.5216      2.00000
    309       3.5750      2.00000
    310       3.6287      2.00000
    311       3.6939      2.00000
    312       3.9266      2.00000
    313       7.7612      0.00000
    314       8.0868      0.00000
    315       8.1526      0.00000
    316       8.2783      0.00000
    317       8.3336      0.00000
    318       8.3795      0.00000
```

| Pattern | Separation, forward (eV) | Reversed (eV) | Their mean (eV) | Less that at rest (meV) | Valence edge's shift (meV) | Conduction edge's shift (meV) |
| --- | --- | --- | --- | --- | --- | --- |
| 1 | 4.1949 | 4.1585 | 4.1767 | −375.2 | +143.9 | −231.3 |
| 2 | 4.1641 | 4.1390 | 4.1516 | −400.3 | +130.7 | −269.6 |
| 3 | 3.9238 | 3.8346 | 3.8792 | −672.7 | +331.9 | −340.8 |

The mean shift of the gap is −482.7 meV, with a standard error of 95.3 meV over the 3 patterns.

### The small supercell, of 48 atoms

At rest its 312 electrons fill 156 bands. VASP's settings, its cycles and its levels round the gap were:

```
ENCUT = 500
EDIFF = 1.44e-05
NBANDS = 200
ISMEAR = 0
SIGMA = 0.02
METAGGA = R2SCAN
LUSE_VDW = True
BPARAM = 11.95
CPARAM = 0.0093
ISYM = -1
```

```
       N       E                     dE             d eps       ncg     rms          rms(c)
DAV:   1    -0.891870716762E+03   -0.89187E+03   -0.13013E+01  1110   0.140E+01    0.278E+01
DAV:   2    -0.891700334310E+03    0.17038E+00   -0.12246E+00  1260   0.463E+00    0.146E+01
DAV:   3    -0.891683604167E+03    0.16730E-01   -0.43582E-01  1395   0.183E+00    0.297E+00
DAV:   4    -0.891673999037E+03    0.96051E-02   -0.68308E-02  1365   0.888E-01    0.258E+00
DAV:   5    -0.891675104092E+03   -0.11051E-02   -0.12568E-02  1605   0.437E-01    0.187E+00
DAV:   6    -0.891670457634E+03    0.46465E-02   -0.18940E-02  1335   0.442E-01    0.343E-01
DAV:   7    -0.891670559253E+03   -0.10162E-03   -0.38001E-03  1470   0.162E-01    0.357E-01
DAV:   8    -0.891670463187E+03    0.96067E-04   -0.47967E-04  1380   0.934E-02    0.129E-01
DAV:   9    -0.891670420105E+03    0.43082E-04   -0.23505E-04  1320   0.531E-02    0.138E-01
DAV:  10    -0.891670424952E+03   -0.48466E-05   -0.46756E-05   855   0.325E-02    0.653E-02
DAV:  11    -0.891670427649E+03   -0.26974E-05   -0.35369E-05   945   0.200E-02    0.234E-02
DAV:  12    -0.891670420441E+03    0.72085E-05   -0.56164E-06   600   0.137E-02
   1 F= -.89167042E+03 E0= -.89167042E+03  d E =-.561588E-46
```

```
 k-point     2 :       0.0000    0.0000    0.0000
  band No.  band energies     occupation
    151       3.0653      2.00000
    152       3.2114      2.00000
    153       3.2114      2.00000
    154       3.2743      2.00000
    155       3.2744      2.00000
    156       3.5556      2.00000
    157       8.1098      0.00000
    158       8.4735      0.00000
    159       8.4736      0.00000
    160       8.6016      0.00000
    161       8.6017      0.00000
    162       9.0409      0.00000
```

In the supercell's zone the valence edge lies at Γ, and the conduction edge at Γ. The gap at rest is 8.1098 − 3.5556 = 4.5542 eV, the energy is −891.6704 eV, and the root mean square force 0.016 eV/Å.

Vibrations mix levels that are closer than a phonon's energy, which here reaches 77 meV. So each edge is followed as the mean of a group of levels, cut off at the widest spacing that starts within 77 meV of the edge and ends beyond 35 meV. That is one level for the valence edge, at 3.5556 eV, and one level for the conduction edge, at 8.1098 eV. Their separation at rest is 4.5542 eV, and its change is taken as the gap's shift.

#### Small supercell at 300 K

Pattern 1, forward: 12 cycles, energy −889.3703 eV, root mean square force 0.595 eV/Å.

```
 k-point     2 :       0.0000    0.0000    0.0000
  band No.  band energies     occupation
    151       3.2016      2.00000
    152       3.2268      2.00000
    153       3.2911      2.00000
    154       3.3302      2.00000
    155       3.4679      2.00000
    156       3.6593      0.18833
    157       8.0110      0.00000
    158       8.1993      0.00000
    159       8.3812      0.00000
    160       8.4684      0.00000
    161       8.6822      0.00000
    162       8.8332      0.00000
```

Pattern 1, reversed: 12 cycles, energy −889.1958 eV, root mean square force 0.627 eV/Å.

```
 k-point     2 :       0.0000    0.0000    0.0000
  band No.  band energies     occupation
    151       3.1372      2.00000
    152       3.1854      2.00000
    153       3.2786      2.00000
    154       3.3694      2.00000
    155       3.4329      2.00000
    156       3.5848      2.00000
    157       8.0582      0.00000
    158       8.3171      0.00000
    159       8.4549      0.00000
    160       8.5234      0.00000
    161       8.6606      0.00000
    162       8.9431      0.00000
```

Pattern 2, forward: 12 cycles, energy −889.3503 eV, root mean square force 0.596 eV/Å.

```
 k-point     2 :       0.0000    0.0000    0.0000
  band No.  band energies     occupation
    151       3.1523      2.00000
    152       3.2271      2.00000
    153       3.2621      2.00000
    154       3.2882      2.00000
    155       3.4280      2.00000
    156       3.5925      2.00000
    157       7.8485      0.00000
    158       8.2430      0.00000
    159       8.3991      0.00000
    160       8.5145      0.00000
    161       8.6387      0.00000
    162       8.8345      0.00000
```

Pattern 2, reversed: 12 cycles, energy −889.1993 eV, root mean square force 0.677 eV/Å.

```
 k-point     2 :       0.0000    0.0000    0.0000
  band No.  band energies     occupation
    151       3.1545      2.00000
    152       3.2377      2.00000
    153       3.2462      2.00000
    154       3.3450      2.00000
    155       3.5163      2.00000
    156       3.6839      2.00000
    157       8.0641      0.00000
    158       8.3656      0.00000
    159       8.4855      0.00000
    160       8.5493      0.00000
    161       8.5578      0.00000
    162       8.8528      0.00000
```

| Pattern | Separation, forward (eV) | Reversed (eV) | Their mean (eV) | Less that at rest (meV) | Valence edge's shift (meV) | Conduction edge's shift (meV) |
| --- | --- | --- | --- | --- | --- | --- |
| 1 | 4.3517 | 4.4734 | 4.4125 | −141.7 | +66.4 | −75.2 |
| 2 | 4.2560 | 4.3802 | 4.3181 | −236.1 | +82.6 | −153.5 |

The mean shift of the gap is −188.9 meV, with a standard error of 47.2 meV over the 2 patterns.

### Wider groups of levels

Displacements also make the edge's levels repel those a little further out. That narrows the gap in the real crystal too, but a supercell holds only a few of those levels, and one that happens to lie close can push far too hard. In a flat band the outermost level is also just that of the site which the displacements favour most. The mean of a wider group, cut off at the widest spacing between 0.15 and 0.35 eV from the edge, has none of these effects among its own levels, real or not, though it keeps those with deeper ones, and may take in other bands that move differently. Its difference from the edge's own shift is counted as an error. In the main supercell the wide groups have 3 and 1 of the valence and conduction levels, whose means lie 4.6405 eV apart at rest. In the small supercell the wide groups have 1 and 1 of the valence and conduction levels, whose means lie 4.5542 eV apart at rest.

| Supercell | T (K) | Pattern | Separation, forward (eV) | Reversed (eV) | Their mean less that at rest (meV) |
| --- | --- | --- | --- | --- | --- |
| Main | 0 | 1 | 4.5101 | 4.5056 | −132.6 |
| Main | 0 | 2 | 4.4638 | 4.4401 | −188.5 |
| Main | 0 | 3 | 4.4595 | 4.3693 | −226.1 |
| Main | 300 | 1 | 4.4320 | 4.4573 | −195.8 |
| Main | 300 | 2 | 4.3910 | 4.3601 | −264.9 |
| Main | 300 | 3 | 4.3562 | 4.2635 | −330.6 |
| Main | 600 | 1 | 4.2695 | 4.3339 | −338.8 |
| Main | 600 | 2 | 4.2098 | 4.1828 | −444.2 |
| Main | 600 | 3 | 4.0870 | 4.0115 | −591.3 |
| Small | 300 | 1 | 4.3517 | 4.4734 | −141.7 |
| Small | 300 | 2 | 4.2560 | 4.3802 | −236.1 |

### The amplitudes against DFT's forces

The displaced supercells also test the amplitudes. DFT's forces F do the work W = −F·u against the displacements u, which for harmonic motion is twice the energy E above rest. So 2E − W/2 is the quadratic part of DFT's energy, which should equal the potential's harmonic energy, and W/2 − E is the quartic part.

| T (K) | Pattern | Potential's harmonic energy (eV) | E, mean of the pair (eV) | W, mean of the pair (eV) | Quadratic part (eV) | Quartic part (eV) |
| --- | --- | --- | --- | --- | --- | --- |
| 0 | 1 | 2.806 | 2.960 | 6.032 | 2.903 | 0.057 |
| 0 | 2 | 2.806 | 3.008 | 6.172 | 2.930 | 0.078 |
| 0 | 3 | 2.806 | 3.001 | 6.103 | 2.951 | 0.050 |
| 300 | 1 | 4.486 | 4.759 | 9.768 | 4.633 | 0.125 |
| 300 | 2 | 4.486 | 4.844 | 10.051 | 4.662 | 0.182 |
| 300 | 3 | 4.486 | 4.836 | 9.920 | 4.711 | 0.125 |
| 600 | 1 | 7.790 | 8.406 | 17.500 | 8.062 | 0.344 |
| 600 | 2 | 7.790 | 8.607 | 18.241 | 8.093 | 0.514 |
| 600 | 3 | 7.790 | 8.550 | 17.811 | 8.195 | 0.355 |

The mean work over twice the potential's mean harmonic energy is r = 1.088 at 0 K, r = 1.105 at 300 K and r = 1.146 at 600 K. A ratio above 1, from either part, means that DFT's own amplitudes would be smaller. Their squares, and with them the shift, go as 1/√r at 0 K and nearer to 1/r when warm.

### Polar waves longer than the supercell

A periodic supercell holds no wave longer than itself, and so misses the long-range field of those longitudinal optical phonons, which binds a free electron and a free hole. That part is added by Fröhlich's model, to lowest order, over a sphere of wave vectors with the volume of the supercell's zone. Its radius is q = (6π²/1235)^(1/3) = 0.3633 Å⁻¹. A phonon of energy ħω and strength s moves an edge of mass m into the gap by s (e²k/π) [(n + 1) arctan(q/k) + (n/2) ln|(q − k)/(q + k)|], where k = √(2mω/ħ), n is its Bose occupation and e² = 14.400 eV Å. The second term, for absorption, works against the first, so this part need not grow on warming. Its singularity at q = k is rounded off over a tenth of k.

The phonons and strengths are the poles of the inverse of the direction-averaged permittivity, from this structure's Born charges, modes at Γ and electronic permittivity, ε∞ = 3.739. Those three are taken from the calculation of the permittivity and Born charges, by perturbation theory and finite displacements. The strengths add up to 0.2014, which is 1/ε∞ less the inverse of the static permittivity. The bands' curvatures are second differences of VASP's r²SCAN levels in the relaxed structure, at each edge and 0.05 Å⁻¹ to either side of it:

| Inverse mass (1/mₑ) | Along x | Along y | Along z |
| --- | --- | --- | --- |
| Holes | 0.619 | 1.417 | 0.010 |
| Electrons | 1.102 | 1.774 | 1.333 |

The masses are the inverses of these, and are capped at 50 electron masses. An inverse mass under 0.1 means that the level moves by under 1 meV over that step, or the wrong way, so it shows little more than that the band is flat there. The formula is averaged over 400 directions d, along each of which the inverse mass is the sum of d²/m over x, y and z.

| Phonon (meV) | Strength s | Hole at 0 K (meV) | Electron at 0 K (meV) | Hole at 300 K (meV) | Electron at 300 K (meV) | Hole at 600 K (meV) | Electron at 600 K (meV) |
| --- | --- | --- | --- | --- | --- | --- | --- |
| 13.54 | 0.0003 | 0.1 | 0.1 | 0.3 | 0.2 | 0.5 | 0.3 |
| 16.66 | 0.0006 | 0.3 | 0.2 | 0.6 | 0.5 | 1.0 | 0.8 |
| 21.79 | 0.0009 | 0.5 | 0.4 | 0.8 | 0.6 | 1.2 | 1.0 |
| 27.39 | 0.0012 | 0.8 | 0.6 | 1.1 | 0.8 | 1.5 | 1.2 |
| 30.98 | 0.0003 | 0.2 | 0.1 | 0.2 | 0.2 | 0.3 | 0.3 |
| 34.75 | 0.0017 | 1.3 | 0.9 | 1.5 | 1.1 | 2.0 | 1.6 |
| 36.30 | 0.0006 | 0.4 | 0.3 | 0.5 | 0.4 | 0.7 | 0.5 |
| 37.53 | 0.0019 | 1.5 | 1.0 | 1.7 | 1.3 | 2.2 | 1.8 |
| 40.36 | 0.0036 | 2.8 | 1.9 | 3.1 | 2.3 | 4.0 | 3.2 |
| 41.62 | 0.0029 | 2.3 | 1.6 | 2.5 | 1.9 | 3.2 | 2.6 |
| 43.98 | 0.0017 | 1.3 | 0.9 | 1.5 | 1.1 | 1.8 | 1.5 |
| 47.15 | 0.0031 | 2.5 | 1.7 | 2.7 | 2.0 | 3.3 | 2.7 |
| 49.52 | 0.0052 | 4.3 | 3.0 | 4.7 | 3.5 | 5.5 | 4.5 |
| 52.60 | 0.0122 | 10.3 | 7.3 | 11.0 | 8.1 | 12.8 | 10.5 |
| 56.60 | 0.0133 | 11.5 | 8.2 | 12.0 | 8.9 | 13.8 | 11.3 |
| 60.27 | 0.0007 | 0.6 | 0.4 | 0.6 | 0.5 | 0.7 | 0.6 |
| 64.23 | 0.0074 | 6.6 | 4.8 | 6.8 | 5.1 | 7.6 | 6.2 |
| 67.12 | 0.0011 | 1.0 | 0.7 | 1.0 | 0.8 | 1.1 | 0.9 |
| 71.92 | 0.0030 | 2.8 | 2.0 | 2.9 | 2.1 | 3.1 | 2.5 |
| 78.43 | 0.1397 | 132.8 | 97.2 | 134.8 | 100.8 | 144.0 | 116.9 |
| Sum | 0.2014 | 183.9 | 133.3 | 190.4 | 142.1 | 210.2 | 171.0 |

Both edges move into the gap, so its shift is minus their sum. A band isn't parabolic over the whole sphere, so the sum is repeated with every mass halved and doubled, and the larger change is its error bar.

| T (K) | Shift of the gap (meV) | With the masses halved | Doubled | Error bar |
| --- | --- | --- | --- | --- |
| 0 | −317.2 | −247.7 | −393.2 | 76.0 |
| 300 | −332.5 | −262.4 | −405.3 | 72.9 |
| 600 | −381.2 | −310.7 | −440.8 | 70.4 |

Fröhlich's coupling constant, the sum of s e²k/2ħω averaged over directions, is 4.22 for holes and 2.44 for electrons with these masses. The carriers' calculation uses its own bands' thermally averaged masses and one effective phonon, so its constants differ.

### Thermal expansion

The supercells keep the static lattice. In the calculation of compression and biaxial strain, VASP's relaxations under pressure changed this polymorph's gap by dE/d ln V = −4.64 eV. The calculation of thermal expansion and heat capacity works to first order in the phonons' Grüneisen tensors, in PET-OMat. It gave the volume's expansion coefficient, in 10⁻⁶/K, as 10.7 at 100 K, 22.4 at 200 K, 27.8 at 300 K, 30.3 at 400 K and 32.3 at 600 K. That is joined by straight lines from zero at 0 K and integrated. This leaves out the expansion by zero-point motion, and takes the cell to swell in the shape in which it shrinks under pressure.

| T (K) | ΔV/V | Shift of the gap (meV) |
| --- | --- | --- |
| 300 | 0.00470 | −4.64 eV × 0.00470 = −21.8 |
| 600 | 0.01386 | −4.64 eV × 0.01386 = −64.3 |

### Error bars and the sum

The sampling error is the standard error over the patterns. The error from the choice of levels is the difference from the wide groups' mean shifts, of −182.4 meV at 0 K, −263.8 meV at 300 K and −458.1 meV at 600 K. The error from the size is the difference between the two supercells' wide groups at 300 K, |−263.8 − (−188.9)| = 74.9 meV, or that difference's standard error of 61.2 meV if it is more. It includes the smaller supercell's sampling noise and its coarser sum over the electrons' wave vectors, and tests no direction in which the two are equally long. At another temperature it is multiplied by the ratio of the wide groups' shifts, capped at 2. The error from the amplitudes is the shift times |1/√r − 1| at 0 K, and times |1/r − 1| above.

| T (K) | Sampling (meV) | Choice of levels (meV) | Supercell's size, by the wider groups (meV) | Amplitudes (meV) | In quadrature (meV) | DFT's restoring work over the harmonic one |
| --- | --- | --- | --- | --- | --- | --- |
| 0 | 41.9 | 27.8 | 51.8 | 8.6 | 72.7 | 1.09 |
| 300 | 58.3 | 29.3 | 74.9 | 27.8 | 103.2 | 1.10 |
| 600 | 95.3 | 24.7 | 130.1 | 61.4 | 174.3 | 1.15 |

The parts add up as follows, and their bars in quadrature.

| T (K) | In the supercell (meV) | By longer polar waves (meV) | By expansion (meV) | In all (meV) |
| --- | --- | --- | --- | --- |
| 0 | −210 ± 73 | −317 ± 76 | 0 | −527 ± 105 |
| 300 | −293 ± 103 | −332 ± 73 | −22 | −647 ± 126 |
| 600 | −483 ± 174 | −381 ± 70 | −64 | −928 ± 188 |

Between 300 and 600 K the slope is (−928 − (−647))/300 = −0.937 meV/K. The patterns' own slopes in the supercell are −0.483, −0.536 and −0.877 meV/K, with a standard error of 0.123. The errors from the levels, the size and the amplitudes change between those temperatures by 0.015, 0.184 and 0.112 meV/K, and all four in quadrature give ±0.249 meV/K.

If one phonon of energy E did it all, the supercell's shift would be A coth(E/2kT). A least-squares fit to the three temperatures gives A = −212.2 meV and E = 48.6 meV, and misses by at most 4.4 meV. Fitted one at a time, the patterns give 48.6, 48.2 and 48.7 meV, a standard error of 0.2. Fitted in the same way, the wider groups of levels give 43.5. The supercell's mean phonon has 39.4 meV.

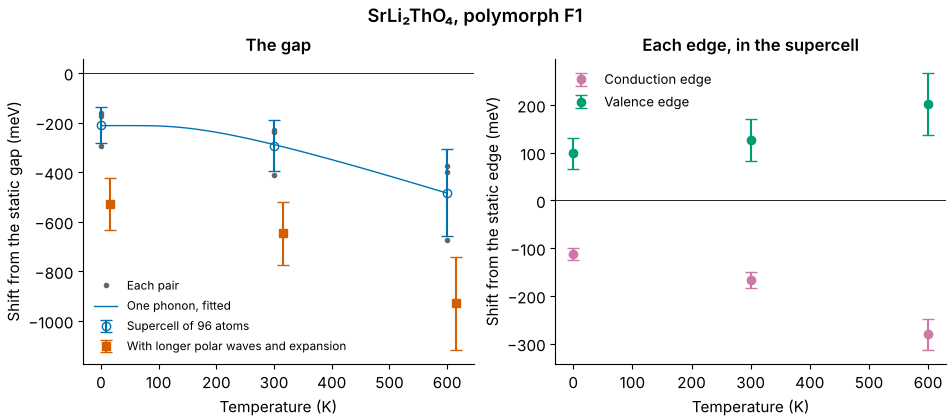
The gap's shift from its value with the atoms at rest, with its error bars (left), and each edge's shift in the main supercell, with its standard error (right). Points of one temperature are set a little apart.

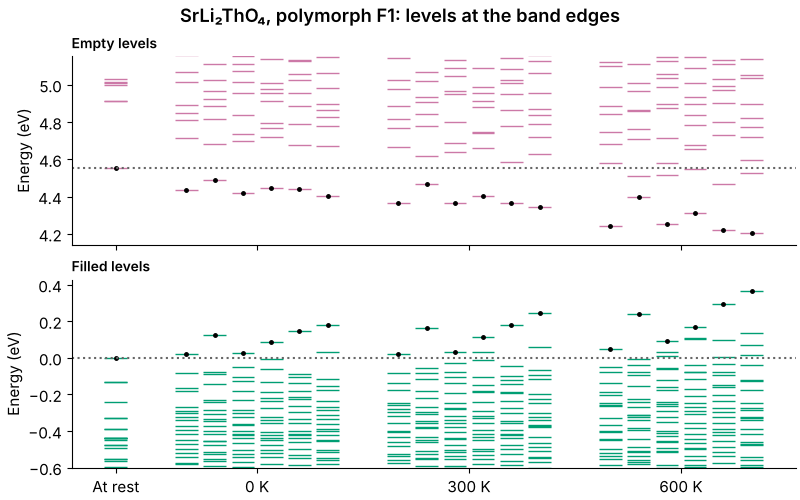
The levels at each band edge's wave vector in the main supercell, at rest and in each displaced arrangement that is used, measured from the highest filled level at rest. Black dots are the means that stand for the edges, and the dotted lines are those at rest.

### Limits

No bar covers the functional's error in the coupling, or the error of the expansion's part. Self-trapping and spin–orbit coupling are left out. Each edge is followed at one wave vector, and another may pass it.

Fröhlich's coupling constant is 4.2 for holes, from the masses at the very edges and summed over all polar phonons (thermally averaged masses and one effective phonon, as used for mobility, give other values). The longer polar waves are taken only to lowest order, which no bar covers.

The longer polar waves' part is for a free electron and a free hole, and would be smaller for a bound pair. Its bar is from halving and doubling the masses.

The expansion by zero-point motion is left out.

### Wall time and hardware

Phonons by finite displacements in PET-MAD, supercells of 96 and 48 atoms: 36 s of wall time on 16 virtual x86-64 CPUs (AMD EPYC), loading included
VASP, r²SCAN+rVV10, self-consistent supercell of 96 atoms: 6 min of wall time in one run, on 60 virtual x86-64 CPUs of shared hosts
VASP, r²SCAN+rVV10, self-consistent supercell of 96 atoms: a median of 15 min of wall time each (8 to 24 over 18 runs, to the nearest minute), on 16 virtual x86-64 CPUs of shared hosts
VASP, r²SCAN+rVV10, self-consistent supercell of 48 atoms: a median of 1 min of wall time each (1 to 4 over 5 runs, to the nearest minute), on 60 virtual x86-64 CPUs of shared hosts
